# The electronic properties of each polymorph of Ba5Mg4Br18

The nominal charges in Ba5Mg4Br18 are Ba +2, Mg +2 and Br -1. A search with a learned interatomic potential found its low states, of which a few were chosen to stand for the rest. The states were relaxed in DFT (VASP 6.6.1, r²SCAN+rVV10, PAW, a cutoff of 600 eV, no spin-orbit coupling and no U), keeping their symmetry. They were picked by the potential's energies, as the lowest states of the close polymorphs and of some unlike ones, so some low states are left out. The relaxations used a coarser k-mesh than the final energies and bands. A structure is given by its space group, its conventional cell in Å and degrees, and one atom of each site, with its Wyckoff position and fractional coordinates. Wave vectors and meshes refer to the primitive cell that was calculated, which isn't always the one printed. An atom's neighbours are those within 1.2 times the distance of its nearest, with each distance scaled by the two atoms' covalent radii, and any within the sum of those radii.

The states, with their space group (at a looser tolerance than in the listed structures), their energy in meV per atom above the lowest in DFT and in the learned potential, their volume in Å³/atom, and their r²SCAN+rVV10 gap in eV:
S1 (an ordered state), P1: 0.0, 0.0, 31.78, 4.77 (6.68 in the hybrid)
S4 (an ordered state), P-1: +1.1, +2.3, 30.40, 4.81 (6.74 in the hybrid)
S3 (an ordered state), P1: +1.9, +2.3, 31.47, 4.97 (6.90 in the hybrid)
S6 (an ordered state), P-1: +2.6, +3.3, 31.31, 4.97 (6.89 in the hybrid)
S2 (an ordered state), P1: +2.7, +1.2, 32.45, 4.94 (6.88 in the hybrid)
S5 (an ordered state), P1: +2.9, +3.1, 31.62, 4.62 (6.56 in the hybrid)
S8 (an ordered state), P1: +3.9, +4.3, 31.62, 4.76 (6.67 in the hybrid)
S7 (an ordered state), P-1: +4.8, +3.6, 32.47, 4.82 (6.76 in the hybrid)
S51 (an ordered state), P1: +12.7, +12.8, 31.71, 4.68 (6.63 in the hybrid)
S19 (an ordered state), P4/nnc: +16.2, +7.8, 33.78, 4.79 (6.69 in the hybrid)
The hybrid's share of exact exchange is 1/ε∞. For S4, S19, S51, S2, S3, S5, S7, S6 and S8 it was taken from another low structure's ε∞. Any other ordering takes its framework's.

The polymorphs in DFT, with the static energy of the lowest state calculated for each, in meV per atom above the lowest of all and then against the competing mixture:
S1: 0.0, +37.6
S4: +1.1, +38.7
S3: +1.9, +39.5
S6: +2.6, +40.2
S2: +2.7, +40.4
S5: +2.9, +40.5
S8: +3.9, +41.5
S7: +4.8, +42.4
S51: +12.7, +50.3
S19: +16.2, +53.9
In static DFT Ba5Mg4Br18 lies 37.6 meV/atom above BaBr2 and MgBr2, which are DFT's lowest mixture of the solids that the potential put in a mixture at any temperature. With the potential's free energies shifted by DFT, the lowest polymorph with DFT and its free energy above the products in meV per atom are S1 at +36.1 at 100 K, S1 at +33.3 at 300 K, S1 at +31.2 at 450 K, S1 at +29.1 at 600 K and S1 at +24.8 at 900 K. On that basis, at 100, 300, 450, 600 and 900 K Ba5Mg4Br18 is unstable, and would split into BaBr2 and MgBr2.

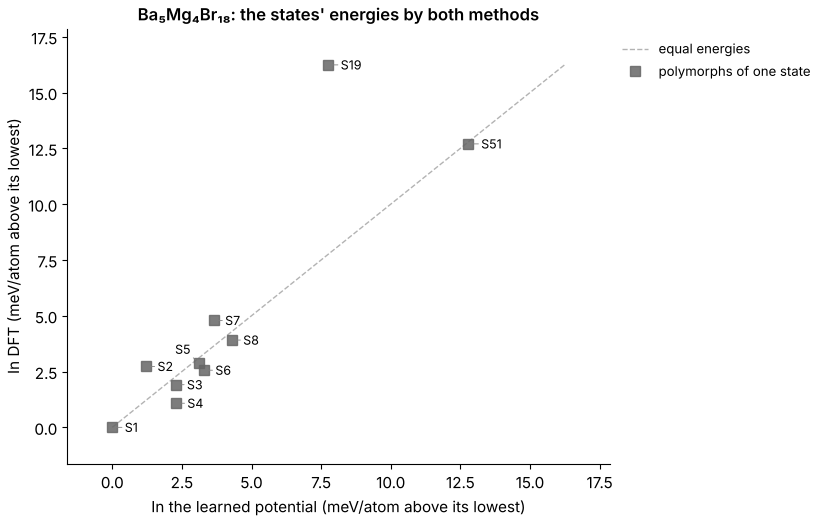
The static energies of the 10 states relaxed in r²SCAN+rVV10 against the learned potential's, by polymorph. Both put S1 lowest. After a common shift the two differ by 2.7 meV/atom, as a root mean square.

## Each polymorph's properties

The polymorphs' properties are for static structures, with no thermal expansion and no shift of the gap by vibrations.

Polymorph S1, which is taken as one ordered structure:
volume: 31.78 Å³/atom
r²SCAN+rVV10 gap: 4.769 eV
r²SCAN+rVV10 direct gap: 4.769 eV
gap in the hybrid: 6.682 eV
mean inverse hole mass: 0.62 per electron mass
mean inverse electron mass: 2.76 per electron mass
framework's ε∞: 3.27

Polymorph S4, which is taken as one ordered structure:
volume: 30.40 Å³/atom
r²SCAN+rVV10 gap: 4.811 eV
r²SCAN+rVV10 direct gap: 4.811 eV
gap in the hybrid: 6.737 eV
mean inverse hole mass: 0.85 per electron mass
mean inverse electron mass: 2.86 per electron mass

Polymorph S3, which is taken as one ordered structure:
volume: 31.47 Å³/atom
r²SCAN+rVV10 gap: 4.967 eV
r²SCAN+rVV10 direct gap: 4.967 eV
gap in the hybrid: 6.898 eV
mean inverse hole mass: 0.40 per electron mass
mean inverse electron mass: 2.85 per electron mass

Polymorph S6, which is taken as one ordered structure:
volume: 31.31 Å³/atom
r²SCAN+rVV10 gap: 4.966 eV
r²SCAN+rVV10 direct gap: 4.966 eV
gap in the hybrid: 6.894 eV
mean inverse hole mass: 0.63 per electron mass
mean inverse electron mass: 2.82 per electron mass

Polymorph S2, which is taken as one ordered structure:
volume: 32.45 Å³/atom
r²SCAN+rVV10 gap: 4.935 eV
r²SCAN+rVV10 direct gap: 4.937 eV
gap in the hybrid: 6.876 eV
mean inverse hole mass: 0.07 per electron mass
mean inverse electron mass: 2.33 per electron mass

Polymorph S5, which is taken as one ordered structure:
volume: 31.62 Å³/atom
r²SCAN+rVV10 gap: 4.622 eV
r²SCAN+rVV10 direct gap: 4.622 eV
gap in the hybrid: 6.556 eV
mean inverse hole mass: 0.49 per electron mass
mean inverse electron mass: 1.94 per electron mass

Polymorph S8, which is taken as one ordered structure:
volume: 31.62 Å³/atom
r²SCAN+rVV10 gap: 4.755 eV
r²SCAN+rVV10 direct gap: 4.755 eV
gap in the hybrid: 6.667 eV
mean inverse hole mass: 0.56 per electron mass
mean inverse electron mass: 2.72 per electron mass

Polymorph S7, which is taken as one ordered structure:
volume: 32.47 Å³/atom
r²SCAN+rVV10 gap: 4.824 eV
r²SCAN+rVV10 direct gap: 4.843 eV
gap in the hybrid: 6.759 eV
mean inverse hole mass: 0.05 per electron mass
mean inverse electron mass: 2.59 per electron mass

Polymorph S51, which is taken as one ordered structure:
volume: 31.71 Å³/atom
r²SCAN+rVV10 gap: 4.682 eV
r²SCAN+rVV10 direct gap: 4.722 eV
gap in the hybrid: 6.635 eV
mean inverse hole mass: 0.15 per electron mass
mean inverse electron mass: 2.82 per electron mass

Polymorph S19, which is taken as one ordered structure:
volume: 33.78 Å³/atom
r²SCAN+rVV10 gap: 4.792 eV
r²SCAN+rVV10 direct gap: 4.792 eV
gap in the hybrid: 6.695 eV
mean inverse hole mass: 0.88 per electron mass
mean inverse electron mass: 2.95 per electron mass

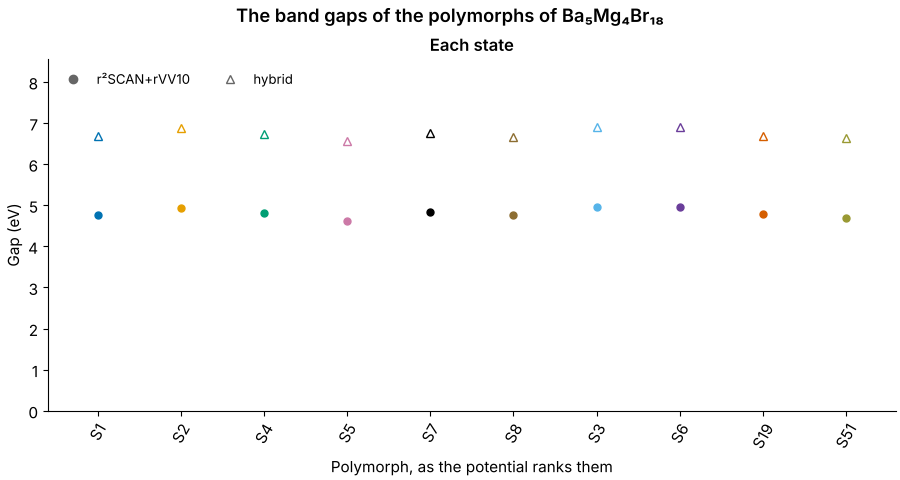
The gaps of each polymorph's states that have DFT, with the hybrid's as triangles; in r²SCAN+rVV10 S1 has 4.77 eV.

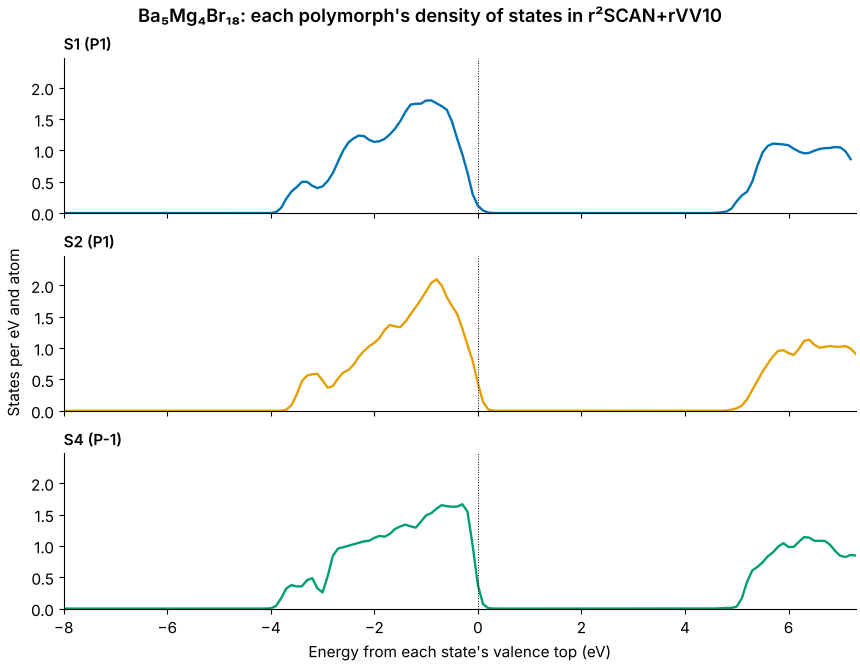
The density of states of S1, S2 and S4, the lowest 3 polymorphs in the potential at 300 K that have DFT. Each state's valence top is put at 0, and each is smeared by 0.1 eV.
